# Isotope shifts of the vibrations: SrLi2ThO4, polymorph F1

The nominal charges in SrLi2ThO4 are Sr +2, Li +1, Th +4 and O -2.

The state of this polymorph that was run is F1-1.

The modes are from r²SCAN+rVV10, in our DFT code.

Changing an isotope changes the masses and leaves the force constants alone, so the shifts show which atoms each line belongs to. The dynamical matrix was built again from the force constants that were calculated for the vibrations at Γ, with each of the elements below in turn given another mass, and modes were paired by the overlap of their eigenvectors. A star marks a pair whose squared overlap is under 0.7, where the new mass mixes neighbouring modes and the shift means little. The masses are physical constants.

| Element | Usual mass (amu) | Substituted mass (amu) |
| --- | --- | --- |
| Li | 6.940 | 6.015 |
| O | 15.999 | 17.999 |
| Sr | 87.620 | 85.909 |

| cm⁻¹ | Symmetry | Li's share (%), and shift with ⁶Li (cm⁻¹) | O's share (%), and shift with ¹⁸O (cm⁻¹) | Sr's share (%), and shift with ⁸⁶Sr (cm⁻¹) |
| --- | --- | --- | --- | --- |
| 109.0 | Au | 1, 0.06 | 1, -0.07 | 72, 0.78 |
| 109.2 | Ag | 1, 0.04 | 3, -0.21 | 77, 0.75 |
| 111.1 | Ag | 2, 0.13 | 2, -0.14 | 11, 0.20 |
| 130.6 | Ag | 4, 0.33 | 3, -0.28 | 19, 0.23 |
| 133.5 | Au | 3, 0.26 | 1, -0.08 | 69, 0.91 |
| 142.6 | Ag | 1, 0.11 | 1, -0.07 | 47, 0.65 |
| 157.0 | Ag | 3, 0.35 | 5, -0.50 | 74, 1.16 |
| 173.8 | Au | 3, 0.37 | 7, -0.78 | 68, 1.16 |
| 181.9 | Ag | 5, 0.53 | 7, -1.00 | 53, 0.96 |
| 215.7 | Au | 16, 2.14 | 68, -8.66 | 7, 0.15 |
| 229.0 | Ag | 7, 0.93 | 83, -10.80 | 6, 0.14 |
| 246.0 | Au | 8, 1.29 | 76, -10.85 | 5, 0.13 |
| 254.7 | Au | 14, 2.21 | 78, -11.76 | 3, 0.07 |
| 259.3 | Au | 6, 0.93 | 81, -12.02 | 1, 0.02 |
| 263.8 | Ag | 5, 0.71 | 92, -14.01 | 2, 0.06 |
| 275.8 | Ag | 6, 1.06 | 88, -14.00 | 3, 0.08 |
| 285.7 | Au | 21, 3.11 | 76, -13.24 | 3, 0.08 |
| 294.5 | Au | 13, 2.49 | 84, -14.22 | 2, 0.05 |
| 299.2 | Ag | 15, 2.63 | 84, -14.80 | 0, 0.01 |
| 308.4 | Au | 18, 4.39 | 79, -13.71 | 1, 0.02 |
| 312.1 | Ag | 65, 12.90 | 34, -7.38 | 1, 0.02 |
| 330.4 | Au | 14, 2.73 | 85, -16.65 | 0, 0.01 |
| 332.0 | Ag | 15, 3.30 | 84, -16.25 | 1, 0.02 |
| 343.1 | Ag | 36, 8.73 | 63, -12.66 | 1, 0.02 |
| 345.0 | Ag | 13, 2.89 | 86, -17.21 | 1, 0.02 |
| 345.4 | Au | 11, 2.31 | 85, -17.27 | 0, 0.00 |
| 360.2 | Au | 26, 8.03 | 73, -14.26 | 0, 0.00 |
| 363.9 | Ag | 13, 3.30 | 86, -18.00 | 0, 0.02 |
| 384.7 | Au | 72, 21.47 | 28, -5.49 | 0, 0.01 |
| 398.3 | Ag | 19, 3.20 | 81, -20.10 | 0, 0.00 |
| 401.5 | Ag | 27, 9.33* | 72, -15.61 | 1, 0.04 |
| 405.8 | Au | 40, 10.33 | 59, -14.85 | 1, 0.02 |
| 426.3 | Ag | 41, 16.18 | 57, -11.84 | 0, 0.02 |
| 439.2 | Au | 34, 9.63 | 66, -17.40 | 0, 0.02 |
| 441.9 | Ag | 10, 2.22 | 90, -23.41 | 0, 0.02 |
| 462.6 | Ag | 56, 20.14 | 42, -10.50 | 0, 0.02 |
| 482.4 | Au | 36, 14.65 | 63, -16.33 | 1, 0.03 |
| 491.4 | Au | 80, 30.63 | 19, -4.23 | 0, 0.02 |
| 495.4 | Ag | 50, 17.51 | 49, -14.33 | 1, 0.03 |
| 529.7 | Au | 90, 32.71 | 9, -3.99 | 1, 0.03 |
| 531.1 | Ag | 71, 24.10 | 27, -11.02 | 0, 0.01 |
| 543.4 | Au | 73, 27.88 | 25, -8.79 | 1, 0.04 |
| 551.7 | Ag | 63, 29.52 | 36, -8.68 | 1, 0.04 |
| 581.6 | Au | 12, 10.71 | 88, -25.90 | 0, 0.01 |
| 588.8 | Ag | 74, 36.27 | 24, -5.70 | 0, 0.02 |

For a small change of mass, or a mode that the element dominates, and unless the mode mixes with a near one of its own symmetry, a shift is close to ω[√(1 − s(1 − m/m′)) − 1], where m and m′ are the two masses and s is the element's share of the kinetic energy. That is exact for a diatomic molecule, and for any mode to first order in the change of mass. For the mode at 589 cm⁻¹ (Ag) with ⁶Li that is 588.8 × [√(1 − 0.743 × -0.1538) − 1] = 32.74 cm⁻¹, against 36.27 from the whole matrix. The shifts are harmonic, and leave out the change of volume and the disorder of a mixture of isotopes.

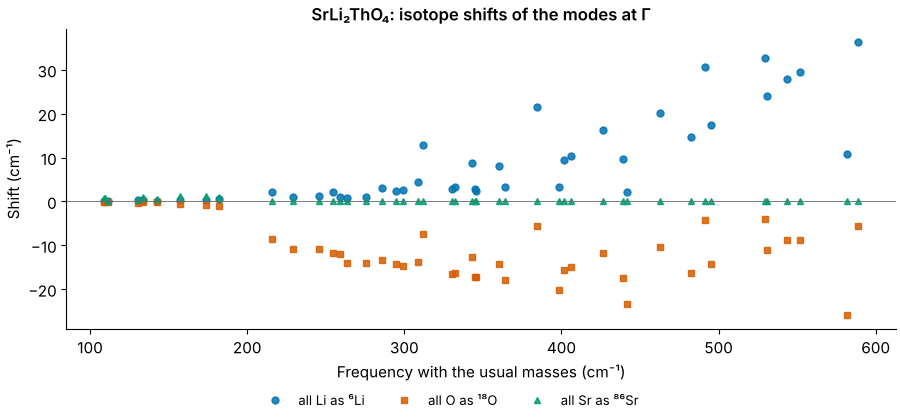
How far each real mode at Γ of polymorph F1 of SrLi2ThO4 moves when all atoms of one element are given another isotope's mass.
